# Molecular dynamics: survival, melting and thermal motion: Dy3Au4F13, polymorph S1 (part 1 of 2)

The nominal charges in Dy3Au4F13 are Dy +3, Au +1 and F -1.

Classical molecular dynamics in a learned interatomic potential, by velocity Verlet with stochastic rescaling of the velocities and of the cell, which sample the constant-temperature, constant-pressure ensemble. It asks whether the structure survives heat, where it melts, and how its atoms move. The nuclei are classical, which overstates the heat capacity and the expansion of light or stiffly bound atoms near room temperature, and understates their motion. The potential has no explicit electrons. The runs last tens of picoseconds in small boxes, so surviving them shows that nothing happens quickly, and says nothing of slow decomposition.

## The box

Relaxed again in the learned potential, the cell has 40 atoms, with a = 4.314, b = 6.690 and c = 18.978 Å, α = 90.0°, β = 83.5° and γ = 90.0°. Its volume is 13.606 Å³ per atom, 1.6% more than in r²SCAN+rVV10. This is the smallest cell with its shortest edges, and all directions below refer to it.

| Atom | Element | x | y | z |
| --- | --- | --- | --- | --- |
| 1 | F | 0.8108 | 0.4352 | 0.6429 |
| 2 | F | 0.4537 | 0.5648 | 0.3571 |
| 3 | F | 0.9808 | 0.0523 | 0.3040 |
| 4 | F | 0.2848 | 0.9477 | 0.6960 |
| 5 | F | 0.1049 | 0.9373 | 0.5300 |
| 6 | F | 0.1049 | 0.5627 | 0.5300 |
| 7 | F | 0.6349 | 0.4373 | 0.4700 |
| 8 | F | 0.6349 | 0.0627 | 0.4700 |
| 9 | F | 0.1326 | 0.2500 | 0.4235 |
| 10 | F | 0.5561 | 0.7500 | 0.5765 |
| 11 | F | 0.9808 | 0.4477 | 0.3040 |
| 12 | F | 0.2848 | 0.5523 | 0.6960 |
| 13 | F | 0.0318 | 0.7500 | 0.8796 |
| 14 | F | 0.7823 | 0.7500 | 0.7508 |
| 15 | F | 0.2343 | 0.5400 | 0.1800 |
| 16 | F | 0.2343 | 0.9600 | 0.1800 |
| 17 | F | 0.9226 | 0.2500 | 0.7670 |
| 18 | F | 0.4537 | 0.9352 | 0.3571 |
| 19 | F | 0.4143 | 0.4600 | 0.8200 |
| 20 | F | 0.9114 | 0.2500 | 0.1204 |
| 21 | F | 0.3709 | 0.2500 | 0.5925 |
| 22 | F | 0.9634 | 0.7500 | 0.4075 |
| 23 | F | 0.5332 | 0.2500 | 0.2492 |
| 24 | F | 0.8108 | 0.0648 | 0.6429 |
| 25 | F | 0.4143 | 0.0400 | 0.8200 |
| 26 | F | 0.6896 | 0.7500 | 0.2330 |
| 27 | Dy | 0.1644 | 0.7500 | 0.2850 |
| 28 | Dy | 0.4494 | 0.2500 | 0.7150 |
| 29 | Dy | 0.4532 | 0.7500 | 0.4583 |
| 30 | Dy | 0.9115 | 0.2500 | 0.5417 |
| 31 | Dy | 0.0137 | 0.7500 | 0.6332 |
| 32 | Dy | 0.6469 | 0.2500 | 0.3668 |
| 33 | Au | 0.4073 | 0.7500 | 0.8166 |
| 34 | Au | 0.2239 | 0.2500 | 0.1834 |
| 35 | Au | 0.8581 | 0.2500 | 0.8889 |
| 36 | Au | 0.2899 | 0.7500 | 0.0212 |
| 37 | Au | 0.7976 | 0.5000 | 0.0000 |
| 38 | Au | 0.7976 | 0.0000 | 0.0000 |
| 39 | Au | 0.7470 | 0.7500 | 0.1111 |
| 40 | Au | 0.3111 | 0.2500 | 0.9788 |

It was repeated 3×2×1 times, which gives 240 atoms and a box 12.9 Å wide at its narrowest. The time step was 2 fs, set by the lightest atom.

## Heating until it flows

Three independent runs began at 100 K and were heated at 20 K/ps at zero pressure, with the cell free to change size and shape. The first run's table has every element. Each row is a mean over 2 ps. An element's order is the projection of its 20 strongest Bragg amplitudes on those of the crystal at rest, Re Σ F(hkl) F₀(hkl)* / Σ |F₀(hkl)|². Vibration lowers it gently, and melting takes it to 0. Its move is the mean squared shift, in Å², of its atoms' mean positions since two rows before. The order counts as lost from where its mean over the atoms stays under 0.25, which sliding layers or turning groups can bring about too. The box flows from where every element's move stays over 1.5 Å².

| T (K) | Enthalpy (meV/atom) | V (Å³/atom) | F order | Dy order | Au order | Mean order | F move | Dy move | Au move |
| --- | --- | --- | --- | --- | --- | --- | --- | --- | --- |
| 120 | 0.0 | 13.674 | 0.99 | 1.00 | 0.98 | 0.99 | 0.00 | 0.00 | 0.00 |
| 160 | 10.9 | 13.700 | 0.98 | 1.00 | 0.97 | 0.98 | 0.00 | 0.00 | 0.00 |
| 200 | 20.8 | 13.680 | 0.97 | 0.99 | 0.97 | 0.98 | 0.00 | 0.00 | 0.00 |
| 240 | 30.6 | 13.744 | 0.97 | 0.99 | 0.97 | 0.97 | 0.00 | 0.00 | 0.00 |
| 280 | 39.9 | 13.744 | 0.96 | 0.99 | 0.96 | 0.97 | 0.00 | 0.00 | 0.00 |
| 320 | 54.4 | 13.793 | 0.96 | 0.99 | 0.95 | 0.96 | 0.00 | 0.00 | 0.00 |
| 360 | 65.6 | 13.768 | 0.95 | 0.99 | 0.94 | 0.95 | 0.00 | 0.00 | 0.00 |
| 400 | 75.7 | 13.832 | 0.94 | 0.99 | 0.94 | 0.95 | 0.00 | 0.00 | 0.00 |
| 440 | 84.4 | 13.859 | 0.94 | 0.99 | 0.93 | 0.94 | 0.00 | 0.00 | 0.00 |
| 480 | 97.7 | 13.907 | 0.93 | 0.98 | 0.92 | 0.93 | 0.00 | 0.00 | 0.00 |
| 520 | 109.2 | 13.872 | 0.92 | 0.98 | 0.90 | 0.93 | 0.00 | 0.00 | 0.01 |
| 560 | 125.2 | 13.898 | 0.91 | 0.98 | 0.91 | 0.92 | 0.01 | 0.00 | 0.01 |
| 600 | 133.1 | 13.954 | 0.91 | 0.98 | 0.90 | 0.92 | 0.00 | 0.00 | 0.01 |
| 640 | 134.7 | 13.906 | 0.91 | 0.98 | 0.89 | 0.92 | 0.00 | 0.00 | 0.01 |
| 680 | 150.0 | 14.006 | 0.91 | 0.97 | 0.88 | 0.91 | 0.00 | 0.00 | 0.01 |
| 720 | 151.1 | 13.943 | 0.89 | 0.98 | 0.86 | 0.90 | 0.01 | 0.00 | 0.01 |
| 760 | 170.6 | 14.038 | 0.89 | 0.97 | 0.85 | 0.89 | 0.01 | 0.00 | 0.01 |
| 800 | 188.6 | 14.130 | 0.88 | 0.97 | 0.84 | 0.88 | 0.01 | 0.00 | 0.01 |
| 840 | 195.5 | 14.145 | 0.87 | 0.97 | 0.87 | 0.88 | 0.00 | 0.00 | 0.01 |
| 880 | 203.7 | 14.229 | 0.87 | 0.97 | 0.83 | 0.87 | 0.01 | 0.01 | 0.02 |
| 920 | 220.4 | 14.132 | 0.86 | 0.97 | 0.81 | 0.87 | 0.01 | 0.00 | 0.02 |
| 960 | 225.1 | 14.180 | 0.85 | 0.96 | 0.80 | 0.86 | 0.02 | 0.01 | 0.03 |
| 1000 | 242.4 | 14.230 | 0.84 | 0.96 | 0.80 | 0.85 | 0.02 | 0.01 | 0.03 |
| 1040 | 252.3 | 14.142 | 0.84 | 0.96 | 0.82 | 0.85 | 0.02 | 0.01 | 0.03 |
| 1080 | 283.8 | 14.376 | 0.81 | 0.95 | 0.75 | 0.82 | 0.02 | 0.01 | 0.03 |
| 1120 | 277.4 | 14.330 | 0.80 | 0.95 | 0.77 | 0.82 | 0.01 | 0.00 | 0.04 |
| 1160 | 293.1 | 14.382 | 0.81 | 0.95 | 0.78 | 0.82 | 0.01 | 0.00 | 0.03 |
| 1200 | 316.0 | 14.403 | 0.79 | 0.95 | 0.75 | 0.81 | 0.02 | 0.01 | 0.04 |
| 1240 | 323.3 | 14.532 | 0.79 | 0.94 | 0.72 | 0.80 | 0.01 | 0.01 | 0.03 |
| 1280 | 325.1 | 14.374 | 0.78 | 0.94 | 0.71 | 0.79 | 0.02 | 0.01 | 0.06 |
| 1320 | 328.0 | 14.568 | 0.77 | 0.93 | 0.72 | 0.78 | 0.02 | 0.01 | 0.05 |
| 1360 | 352.3 | 14.727 | 0.72 | 0.93 | 0.70 | 0.75 | 0.03 | 0.01 | 0.09 |
| 1400 | 368.0 | 14.530 | 0.72 | 0.91 | 0.73 | 0.75 | 0.06 | 0.01 | 0.05 |
| 1440 | 402.4 | 14.742 | 0.61 | 0.89 | 0.49 | 0.63 | 0.34 | 0.03 | 0.34 |
| 1480 | 479.7 | 15.672 | 0.26 | 0.70 | 0.23 | 0.32 | 2.57 | 0.29 | 1.97 |
| 1520 | 517.4 | 17.094 | 0.09 | 0.25 | 0.08 | 0.11 | 6.63 | 1.82 | 7.30 |
| 1560 | 519.4 | 16.728 | 0.02 | 0.21 | 0.05 | 0.06 | 7.34 | 1.90 | 7.54 |
| 1600 | 527.0 | 16.836 | 0.02 | 0.11 | 0.06 | 0.04 | 7.86 | 3.13 | 6.47 |
| 1640 | 552.6 | 17.268 | 0.00 | 0.01 | 0.06 | 0.02 | 10.35 | 3.79 | 8.14 |
| 1680 | 587.4 | 17.506 | 0.03 | -0.01 | 0.08 | 0.03 | 10.42 | 3.67 | 10.31 |
| 1720 | 588.6 | 18.135 | 0.00 | 0.08 | 0.04 | 0.02 | 13.63 | 5.05 | 12.38 |

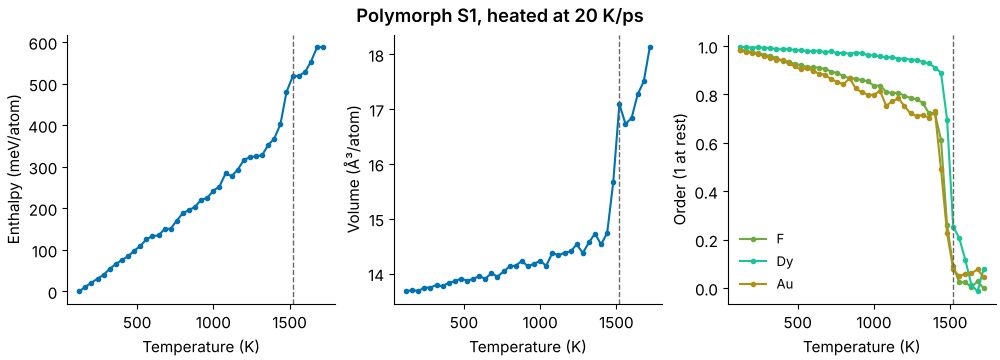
The enthalpy (from the first point), volume and each element's order as polymorph S1 is heated at 20 K/ps in the learned potential. The dashed line, at 1520 K, is where the order's mean over the atoms falls under 0.25 for good.

Heated at 20 K/ps, the crystal lost its order at about 1520 K and flowed from there. A perfect crystal with no surface superheats at this rate, so it would melt below where it flowed.

Another run, with the order's mean over the atoms, and the least move among the elements:

| T (K) | Enthalpy (meV/atom) | V (Å³/atom) | Mean order | Move |
| --- | --- | --- | --- | --- |
| 120 | 0.0 | 13.656 | 0.99 | 0.00 |
| 160 | 9.5 | 13.671 | 0.98 | 0.00 |
| 200 | 21.5 | 13.722 | 0.98 | 0.00 |
| 240 | 32.3 | 13.752 | 0.97 | 0.00 |
| 280 | 40.9 | 13.769 | 0.97 | 0.00 |
| 320 | 52.1 | 13.750 | 0.96 | 0.00 |
| 360 | 62.9 | 13.851 | 0.96 | 0.00 |
| 400 | 72.4 | 13.856 | 0.95 | 0.00 |
| 440 | 82.5 | 13.884 | 0.94 | 0.00 |
| 480 | 93.7 | 13.903 | 0.94 | 0.00 |
| 520 | 110.1 | 13.910 | 0.93 | 0.00 |
| 560 | 116.5 | 13.936 | 0.93 | 0.00 |
| 600 | 125.0 | 13.937 | 0.92 | 0.00 |
| 640 | 137.3 | 13.987 | 0.91 | 0.00 |
| 680 | 154.1 | 13.995 | 0.91 | 0.00 |
| 720 | 163.8 | 13.961 | 0.90 | 0.00 |
| 760 | 173.3 | 14.045 | 0.89 | 0.00 |
| 800 | 184.0 | 14.045 | 0.88 | 0.00 |
| 840 | 201.8 | 14.099 | 0.88 | 0.00 |
| 880 | 198.6 | 14.159 | 0.87 | 0.00 |
| 920 | 224.3 | 14.176 | 0.86 | 0.00 |
| 960 | 229.8 | 14.252 | 0.85 | 0.00 |
| 1000 | 246.3 | 14.288 | 0.85 | 0.00 |
| 1040 | 253.5 | 14.308 | 0.83 | 0.00 |
| 1080 | 270.3 | 14.420 | 0.82 | 0.00 |
| 1120 | 280.7 | 14.294 | 0.82 | 0.01 |
| 1160 | 289.6 | 14.393 | 0.78 | 0.01 |
| 1200 | 289.5 | 14.406 | 0.81 | 0.01 |
| 1240 | 306.8 | 14.468 | 0.81 | 0.01 |
| 1280 | 316.4 | 14.466 | 0.78 | 0.01 |
| 1320 | 356.9 | 14.538 | 0.71 | 0.01 |
| 1360 | 374.9 | 14.728 | 0.68 | 0.03 |
| 1400 | 406.3 | 15.125 | 0.58 | 0.05 |
| 1440 | 428.5 | 15.205 | 0.46 | 0.10 |
| 1480 | 462.6 | 15.238 | 0.26 | 0.64 |
| 1520 | 468.1 | 15.955 | 0.14 | 1.22 |
| 1560 | 509.1 | 16.519 | 0.07 | 2.56 |
| 1600 | 529.7 | 17.129 | 0.02 | 4.30 |
| 1640 | 547.2 | 17.178 | 0.03 | 3.28 |
| 1680 | 564.3 | 17.593 | 0.01 | 2.15 |
| 1720 | 560.4 | 17.896 | 0.02 | 1.66 |

Another run, with the order's mean over the atoms, and the least move among the elements:

| T (K) | Enthalpy (meV/atom) | V (Å³/atom) | Mean order | Move |
| --- | --- | --- | --- | --- |
| 120 | 0.0 | 13.673 | 0.99 | 0.00 |
| 160 | 11.2 | 13.701 | 0.98 | 0.00 |
| 200 | 22.1 | 13.698 | 0.98 | 0.00 |
| 240 | 31.9 | 13.751 | 0.97 | 0.00 |
| 280 | 43.1 | 13.735 | 0.97 | 0.00 |
| 320 | 51.1 | 13.764 | 0.96 | 0.00 |
| 360 | 64.1 | 13.815 | 0.96 | 0.00 |
| 400 | 73.0 | 13.839 | 0.95 | 0.00 |
| 440 | 84.8 | 13.854 | 0.94 | 0.00 |
| 480 | 99.1 | 13.972 | 0.94 | 0.00 |
| 520 | 110.9 | 13.939 | 0.93 | 0.00 |
| 560 | 121.2 | 13.874 | 0.93 | 0.00 |
| 600 | 126.5 | 13.870 | 0.93 | 0.00 |
| 640 | 142.5 | 14.043 | 0.92 | 0.00 |
| 680 | 154.7 | 13.980 | 0.90 | 0.00 |
| 720 | 168.9 | 14.075 | 0.90 | 0.00 |
| 760 | 173.3 | 14.083 | 0.90 | 0.00 |
| 800 | 186.7 | 14.089 | 0.89 | 0.00 |
| 840 | 195.5 | 14.165 | 0.88 | 0.00 |
| 880 | 203.0 | 14.053 | 0.89 | 0.00 |
| 920 | 215.4 | 14.137 | 0.87 | 0.00 |
| 960 | 234.7 | 14.220 | 0.85 | 0.00 |
| 1000 | 247.7 | 14.241 | 0.85 | 0.01 |
| 1040 | 265.8 | 14.319 | 0.84 | 0.00 |
| 1080 | 264.9 | 14.177 | 0.84 | 0.00 |
| 1120 | 273.1 | 14.240 | 0.83 | 0.01 |
| 1160 | 292.8 | 14.334 | 0.82 | 0.01 |
| 1200 | 300.6 | 14.437 | 0.81 | 0.02 |
| 1240 | 334.1 | 14.644 | 0.78 | 0.01 |
| 1280 | 340.6 | 14.514 | 0.77 | 0.01 |
| 1320 | 380.7 | 14.727 | 0.66 | 0.04 |
| 1360 | 399.9 | 14.957 | 0.57 | 0.05 |
| 1400 | 430.7 | 15.393 | 0.27 | 0.49 |
| 1440 | 455.9 | 15.925 | 0.15 | 0.99 |
| 1480 | 469.0 | 16.370 | 0.12 | 1.16 |
| 1520 | 504.0 | 16.311 | 0.06 | 1.35 |
| 1560 | 523.5 | 16.721 | 0.04 | 2.21 |
| 1600 | 522.8 | 16.944 | 0.04 | 2.99 |
| 1640 | 521.7 | 17.145 | 0.05 | 3.89 |
| 1680 | 578.8 | 17.630 | 0.02 | 2.80 |
| 1720 | 591.6 | 17.481 | 0.03 | 4.31 |

Read in the same way, the runs give:

| Run | Order lost (K) | Flows (K) |
| --- | --- | --- |
| 1 | 1520 | 1520 |
| 2 | 1520 | 1560 |
| 3 | 1440 | 1560 |

Over 3 independent heating runs the order was lost at 1493 ± 27 K. That error is the runs' scatter, and leaves out the potential's own. It is the standard error of the mean, or half the step between rows if that is larger.

## The crystal beside its own melt

A second copy of the box was melted, and cooled to 1080 K. That melt and the crystal were each followed there for 8 ps at zero pressure. The enthalpy is from the crystal at rest. Errors are from five blocks, and are doubled, since blocks so short are correlated.

|  | Enthalpy (meV/atom) | V (Å³/atom) |
| --- | --- | --- |
| Crystal | 292.9 ± 10.1 | 14.321 ± 0.038 |
| Melt | 381.3 ± 6.9 | 16.711 ± 0.141 |

So the heat of melting at that temperature is 381.3 − 292.9 = 88 ± 12 meV per atom, and the volume changes by 16.711/14.321 − 1 = 17%. A melt that is thick at that temperature may not have had time to settle, which those errors leave out.

A surface takes away the barrier to melting, so such a melt was stacked on a slab of the crystal 38.3 Å thick, cut across the c axis where that leaves the least dipole. That gave 720 atoms, 61.9 Å long, with two interfaces of 180 Å². Copies settled for 4 ps at each temperature and then ran for 40 ps at zero pressure. Melting takes up heat and freezing gives it out, so the enthalpy shows which side grows. The table has it in meV per atom, from the mean of each run's first three values.

| Time (ps) | 870 K | 980 K | 1090 K | 1200 K | 1310 K | 1420 K |
| --- | --- | --- | --- | --- | --- | --- |
| 1 | -2.2 | -1.5 | -0.7 | -5.0 | -7.0 | -6.3 |
| 3 | 1.1 | -2.4 | 4.4 | -1.5 | -1.7 | 6.7 |
| 5 | 1.1 | 3.9 | -3.7 | 6.5 | 8.7 | -0.4 |
| 7 | -5.9 | -1.6 | -5.1 | 12.3 | 1.6 | -0.9 |
| 9 | -5.9 | 1.8 | -0.9 | 5.7 | -1.8 | -2.7 |
| 11 | -4.6 | 3.6 | 4.4 | 14.9 | 6.6 | 4.5 |
| 13 | -4.7 | -0.7 | 3.5 | 14.1 | 10.5 | 11.0 |
| 15 | -7.7 | 6.9 | 1.5 | 7.8 | 10.4 | 11.6 |
| 17 | -11.5 | -5.0 | 6.5 | 17.5 | 13.0 | 3.3 |
| 19 | -16.5 | 1.9 | 1.5 | 13.4 | 25.6 | -1.6 |
| 21 | -8.4 | 0.5 | 0.7 | 10.7 | 7.3 | 2.0 |
| 23 | -5.4 | -4.7 | 2.6 | 10.7 | 5.6 | 5.1 |
| 25 | -6.8 | -4.1 | 5.7 | 10.1 | 16.1 | -4.7 |
| 27 | -1.6 | -6.5 | 3.8 | 8.9 | 21.4 | 13.6 |
| 29 | -6.7 | -3.3 | 8.9 | 10.0 | 13.6 | 9.2 |
| 31 | -5.4 | 5.0 | 9.5 | 4.3 | 19.5 | 15.6 |
| 33 | -8.9 | 5.6 | 10.7 | 4.9 | 7.5 | 7.8 |
| 35 | -5.2 | 3.5 | 1.6 | 16.2 | 16.4 | -0.2 |
| 37 | -2.7 | -2.1 | 6.5 | 6.8 | 11.9 | 1.5 |
| 39 | -3.2 | 1.9 | 7.3 | 9.2 | 7.2 | 3.2 |

The mean of the last three values, over the heat of melting of 88 meV per atom, is the run's rise, which is about the share of the box that melted between those times. It misses what melted sooner, so it can be small in a hot run whose slab has gone. Its error is from the scatter between successive values, taken 1.6 times since they are correlated. The table also gives the share of each element's atoms in the slab that ended within 1.5 Å of where they began, and the share of the melt's atoms within 0.7 Å of the crystal's lattice, carried on beyond its faces, at the start and at the end. A run melts if its rise is over 6% and over twice its error. If instead no element kept 30% of its places, its slab counts as gone, by melting while it settled, provided that a colder run melted. Otherwise it has only left its places, as sliding would do too. It grows if half the melt ends on the lattice, or if the enthalpy fell by 6% and the share on the lattice rose by 10 points, since a cold melt also gives out heat by relaxing.

| T (K) | Rise (%) | F kept (%) | Dy kept (%) | Au kept (%) | Melt on the lattice (%) | Verdict |
| --- | --- | --- | --- | --- | --- | --- |
| 870 | -4 ± 4 | 56 | 64 | 72 | 2 to 1 | steady |
| 980 | 1 ± 5 | 51 | 50 | 19 | 3 to 2 | steady |
| 1090 | 6 ± 4 | 26 | 44 | 7 | 2 to 4 | steady |
| 1200 | 12 ± 6 | 5 | 6 | 1 | 5 to 4 | left its places |
| 1310 | 13 ± 9 | 2 | 0 | 4 | 3 to 4 | left its places |
| 1420 | 2 ± 8 | 1 | 1 | 1 | 2 to 4 | left its places |

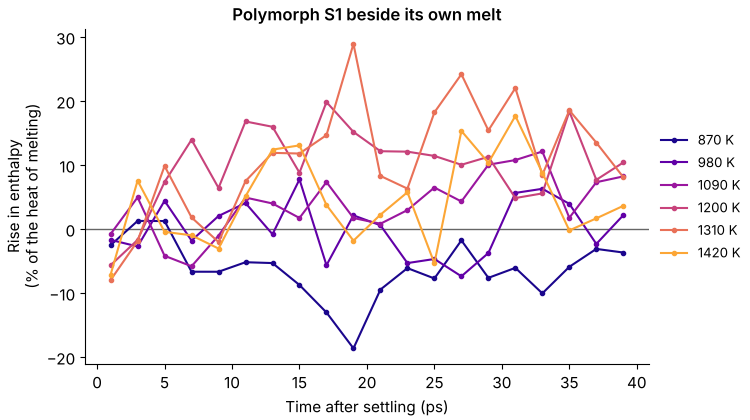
The enthalpy of a box of polymorph S1 and its melt against time, at 6 temperatures, from each run's start and as a share of the heat of melting. A rising line is melting, and a falling one is growth or a relaxing melt. A level line is a slab that neither melts nor grows, or one that has already gone.

Beside its own melt the slab's atoms left their places from 1200 K, but with no clear rise in the enthalpy. That may be melting, sliding or a change of structure, so the test gave no firm bound. A complex crystal grows far more slowly than it melts, and a slab this thin can melt a little below the bulk. This is melting to a liquid of the same composition, and a real sample may first split into other compounds, which takes longer than any of these runs.

## Runs at fixed temperatures

Independent runs began from the crystal at rest. Each settled for 10 ps and was measured for 20 ps at zero pressure, and then ran for 20 ps in its mean cell with a weak thermostat, so that the vibrations are undisturbed. The temperatures were chosen from the runs above. The enthalpy is measured from the crystal at rest, and errors are from five blocks.

| T set (K) | T found (K) | Enthalpy (meV/atom) | V (Å³/atom) | a (Å) | b (Å) | c (Å) | α (°) | β (°) | γ (°) |
| --- | --- | --- | --- | --- | --- | --- | --- | --- | --- |
| 300 | 300 | 78.7 ± 0.9 | 13.789 ± 0.007 | 4.330 ± 0.002 | 6.710 ± 0.004 | 19.106 ± 0.018 | 90.09 ± 0.14 | 83.52 ± 0.21 | 89.85 ± 0.10 |
| 500 | 489 | 130.1 ± 1.4 | 13.889 ± 0.009 | 4.349 ± 0.005 | 6.744 ± 0.005 | 19.077 ± 0.019 | 90.00 ± 0.09 | 83.26 ± 0.16 | 90.02 ± 0.10 |
| 700 | 706 | 190.1 ± 1.9 | 14.017 ± 0.012 | 4.357 ± 0.007 | 6.760 ± 0.003 | 19.168 ± 0.031 | 90.37 ± 0.14 | 83.43 ± 0.13 | 90.01 ± 0.10 |
| 900 | 899 | 245.3 ± 1.7 | 14.177 ± 0.007 | 4.386 ± 0.011 | 6.781 ± 0.013 | 19.204 ± 0.039 | 90.41 ± 0.20 | 83.26 ± 0.24 | 89.95 ± 0.14 |
| 1100 | 1089 | 308.3 ± 3.5 | 14.344 ± 0.025 | 4.394 ± 0.009 | 6.823 ± 0.015 | 19.249 ± 0.088 | 90.29 ± 0.36 | 84.05 ± 0.16 | 89.96 ± 0.12 |

A run that is still changing shows a drift. These are successive tenths of each measured stretch, as the enthalpy in meV per atom and V in Å³ per atom.

| Tenth | 300 K | 500 K | 700 K | 900 K | 1100 K |
| --- | --- | --- | --- | --- | --- |
| 1 | 76.7, 13.837 | 129.5, 13.879 | 188.5, 13.978 | 244.1, 14.161 | 299.3, 14.511 |
| 2 | 77.8, 13.767 | 129.7, 13.846 | 192.5, 13.984 | 246.1, 14.198 | 292.6, 14.347 |
| 3 | 79.6, 13.786 | 131.5, 13.858 | 197.8, 14.022 | 257.5, 14.159 | 308.7, 14.256 |
| 4 | 77.9, 13.833 | 133.0, 13.911 | 192.0, 14.040 | 246.3, 14.193 | 305.5, 14.306 |
| 5 | 80.2, 13.802 | 138.0, 13.918 | 185.2, 13.992 | 242.7, 14.211 | 315.6, 14.347 |
| 6 | 78.2, 13.749 | 130.6, 13.918 | 195.9, 14.021 | 243.4, 14.149 | 319.3, 14.317 |
| 7 | 77.0, 13.798 | 128.7, 13.906 | 186.4, 14.019 | 248.5, 14.153 | 311.2, 14.368 |
| 8 | 76.0, 13.753 | 126.6, 13.869 | 195.8, 14.084 | 238.1, 14.147 | 310.4, 14.261 |
| 9 | 81.3, 13.743 | 123.7, 13.886 | 182.5, 14.033 | 243.9, 14.187 | 310.0, 14.357 |
| 10 | 82.0, 13.819 | 130.0, 13.899 | 183.9, 13.996 | 242.2, 14.206 | 310.0, 14.366 |

Straight lines were put through the runs at 300, 500, 700 and 900 K. They take the two coldest runs, and further ones for as long as the framework stands, no element diffuses and the relaxed frame stays within 3 meV per atom of the coldest's (below). A line's slope is Σ (T − T̄) y / Σ (T − T̄)², where T is the temperature found and Σ (T − T̄)² = 202949 K². With y = ln V, the volume's expansion is 9.305/202949 = 46 ± 3 × 10⁻⁶/K. The same for a, b and c gives 20 ± 4, 17 ± 3 and 10 ± 4 × 10⁻⁶/K. With y the enthalpy in meV, the heat capacity is 56411/202949 = 0.2780 meV/K per atom, or 3.23 ± 0.04 k. The errors are from the blocks' errors, or from the points' scatter about the line where that is larger. These are means over that range with classical nuclei, and a classical harmonic crystal has exactly 3 k.

## Whether it survives

The last frame of each run was relaxed at 0 K, cell and all. A crystal that only vibrated returns to its starting energy, one that gathered defects ends above it, and an end below it is a lower structure or distortion that this box can hold. The framework counts as standing if the order's mean over the atoms is over 0.2 and some element's is over 0.3.

| T (K) | F order | Dy order | Au order | Mean order | Relaxed energy (meV/atom) | Relaxed V (Å³/atom) | Atoms off their sites |
| --- | --- | --- | --- | --- | --- | --- | --- |
| 300 | 0.96 | 0.99 | 0.94 | 0.96 | 0.0 | 13.607 | 0 |
| 500 | 0.93 | 0.99 | 0.92 | 0.94 | 0.6 | 13.592 | 0 |
| 700 | 0.89 | 0.97 | 0.88 | 0.90 | 0.6 | 13.592 | 0 |
| 900 | 0.85 | 0.96 | 0.81 | 0.86 | 2.1 | 13.577 | 0 |
| 1100 | 0.77 | 0.94 | 0.50 | 0.74 | 21.7 | 13.602 | 7 F, 24 Au |

The framework stood for 50 ps at 300, 500, 700, 900 and 1100 K. Relaxed at 0 K, the last frame from 300 K returned to the starting structure. That from 1100 K ended 21.7 meV per atom above the starting structure, with 31 atoms more than 0.7 Å from any starting site of their element, and 500, 700 and 900 K gave a higher state too. F changed place at 1100 K without travelling far, whether by hops, by groups that turn or by a part that slid. Au changed place at 1100 K without travelling far, whether by hops, by groups that turn or by a part that slid.

## Thermal motion

The atoms' paths were followed over the last 40 ps of each run.

The mean squared displacement of F, in Å²:

| Time (ps) | 300 K | 500 K | 700 K | 900 K | 1100 K |
| --- | --- | --- | --- | --- | --- |
| 0.05 | 0.050 | 0.080 | 0.121 | 0.156 | 0.191 |
| 0.10 | 0.066 | 0.109 | 0.169 | 0.224 | 0.291 |
| 0.15 | 0.067 | 0.114 | 0.178 | 0.240 | 0.324 |
| 0.25 | 0.068 | 0.119 | 0.186 | 0.259 | 0.359 |
| 0.45 | 0.057 | 0.099 | 0.156 | 0.231 | 0.350 |
| 0.75 | 0.057 | 0.101 | 0.161 | 0.226 | 0.352 |
| 1.35 | 0.060 | 0.105 | 0.163 | 0.229 | 0.368 |
| 2.30 | 0.059 | 0.103 | 0.166 | 0.234 | 0.405 |
| 4.00 | 0.058 | 0.102 | 0.165 | 0.230 | 0.443 |
| 6.00 | 0.060 | 0.103 | 0.166 | 0.231 | 0.516 |
| 8.00 | 0.060 | 0.104 | 0.167 | 0.231 | 0.560 |
| 10.00 | 0.061 | 0.104 | 0.163 | 0.227 | 0.592 |
| 12.00 | 0.061 | 0.101 | 0.164 | 0.227 | 0.661 |
| 14.00 | 0.061 | 0.101 | 0.170 | 0.237 | 0.693 |
| 16.00 | 0.061 | 0.103 | 0.165 | 0.239 | 0.774 |

The mean squared displacement of Dy, in Å²:

| Time (ps) | 300 K | 500 K | 700 K | 900 K | 1100 K |
| --- | --- | --- | --- | --- | --- |
| 0.05 | 0.010 | 0.016 | 0.023 | 0.030 | 0.037 |
| 0.10 | 0.024 | 0.041 | 0.061 | 0.080 | 0.099 |
| 0.15 | 0.030 | 0.052 | 0.080 | 0.108 | 0.138 |
| 0.25 | 0.025 | 0.047 | 0.075 | 0.108 | 0.150 |
| 0.45 | 0.021 | 0.038 | 0.060 | 0.089 | 0.126 |
| 0.75 | 0.022 | 0.041 | 0.063 | 0.090 | 0.128 |
| 1.35 | 0.021 | 0.039 | 0.061 | 0.090 | 0.128 |
| 2.30 | 0.022 | 0.039 | 0.062 | 0.092 | 0.132 |
| 4.00 | 0.021 | 0.039 | 0.064 | 0.090 | 0.127 |
| 6.00 | 0.021 | 0.038 | 0.062 | 0.093 | 0.140 |
| 8.00 | 0.023 | 0.039 | 0.060 | 0.091 | 0.137 |
| 10.00 | 0.023 | 0.042 | 0.059 | 0.092 | 0.142 |
| 12.00 | 0.023 | 0.040 | 0.062 | 0.089 | 0.144 |
| 14.00 | 0.021 | 0.041 | 0.064 | 0.095 | 0.137 |
| 16.00 | 0.023 | 0.040 | 0.062 | 0.090 | 0.140 |

The mean squared displacement of Au, in Å²:

| Time (ps) | 300 K | 500 K | 700 K | 900 K | 1100 K |
| --- | --- | --- | --- | --- | --- |
| 0.05 | 0.009 | 0.014 | 0.021 | 0.027 | 0.033 |
| 0.10 | 0.028 | 0.046 | 0.067 | 0.088 | 0.107 |
| 0.15 | 0.049 | 0.081 | 0.118 | 0.157 | 0.193 |
| 0.25 | 0.079 | 0.134 | 0.198 | 0.273 | 0.348 |
| 0.45 | 0.100 | 0.170 | 0.256 | 0.370 | 0.538 |
| 0.75 | 0.094 | 0.152 | 0.234 | 0.345 | 0.625 |
| 1.35 | 0.059 | 0.115 | 0.176 | 0.256 | 0.619 |
| 2.30 | 0.078 | 0.129 | 0.200 | 0.295 | 0.734 |
| 4.00 | 0.076 | 0.136 | 0.204 | 0.299 | 0.881 |
| 6.00 | 0.062 | 0.107 | 0.208 | 0.288 | 1.070 |
| 8.00 | 0.083 | 0.123 | 0.186 | 0.282 | 1.227 |
| 10.00 | 0.073 | 0.145 | 0.204 | 0.277 | 1.501 |
| 12.00 | 0.068 | 0.118 | 0.211 | 0.295 | 1.703 |
| 14.00 | 0.093 | 0.116 | 0.196 | 0.277 | 1.978 |
| 16.00 | 0.064 | 0.144 | 0.184 | 0.291 | 2.055 |

U is the variance of an atom's position along one direction, for the atoms that kept to one site, with their mean position over each picosecond within 1 Å of it, and B = 8π²U is the thermal factor that diffraction would measure. Their errors are from the scatter among copies of one site, and from how far the run was off its temperature, and are doubled, since the copies don't move independently. The counts and the furthest move compare an atom's mean position in the last picosecond with that in the first, so they leave out vibration and fast turning. D is a sixth of the slope of the mean squared displacement, between a tenth and four tenths of the run. It is resolved if it's over three times its error, from resampling the atoms, and ten atoms went beyond 2 Å, or if it's over twice its error and five went beyond 6 Å. The element then diffuses if two went beyond 6 Å, and otherwise D is an upper limit. Short of that, it changes place if any atom went beyond 2 Å, and strays if over a quarter of its atoms didn't keep to one site. Otherwise it vibrates, off its site if half its atoms ended over 0.5 Å from any.

| T (K) | Element | Atoms | Kept one site | Median from a site (Å) | U (Å²) | B (Å²) | Over 2 Å | Over 6 Å | Furthest (Å) | D (cm²/s) | Verdict |
| --- | --- | --- | --- | --- | --- | --- | --- | --- | --- | --- | --- |
| 300 | F | 156 | 156 | 0.02 | 0.0100 ± 0.0001 | 0.79 ± 0.01 | 0 | 0 | 0.1 | not resolved | vibrates |
| 300 | Dy | 36 | 36 | 0.02 | 0.0036 ± 0.0001 | 0.29 ± 0.01 | 0 | 0 | 0.1 | not resolved | vibrates |
| 300 | Au | 48 | 48 | 0.05 | 0.0124 ± 0.0003 | 0.98 ± 0.03 | 0 | 0 | 0.1 | not resolved | vibrates |
| 500 | F | 156 | 156 | 0.04 | 0.0174 ± 0.0008 | 1.37 ± 0.06 | 0 | 0 | 0.3 | not resolved | vibrates |
| 500 | Dy | 36 | 36 | 0.03 | 0.0066 ± 0.0003 | 0.52 ± 0.03 | 0 | 0 | 0.1 | not resolved | vibrates |
| 500 | Au | 48 | 48 | 0.06 | 0.0211 ± 0.0011 | 1.67 ± 0.09 | 0 | 0 | 0.2 | not resolved | vibrates |
| 700 | F | 156 | 156 | 0.04 | 0.0274 ± 0.0006 | 2.16 ± 0.04 | 0 | 0 | 0.3 | not resolved | vibrates |
| 700 | Dy | 36 | 36 | 0.03 | 0.0103 ± 0.0003 | 0.82 ± 0.02 | 0 | 0 | 0.1 | not resolved | vibrates |
| 700 | Au | 48 | 48 | 0.08 | 0.0326 ± 0.0010 | 2.57 ± 0.08 | 0 | 0 | 0.3 | not resolved | vibrates |
| 900 | F | 156 | 156 | 0.06 | 0.0386 ± 0.0004 | 3.05 ± 0.03 | 0 | 0 | 0.5 | not resolved | vibrates |
| 900 | Dy | 36 | 36 | 0.06 | 0.0150 ± 0.0003 | 1.18 ± 0.03 | 0 | 0 | 0.2 | not resolved | vibrates |
| 900 | Au | 48 | 48 | 0.14 | 0.0477 ± 0.0014 | 3.77 ± 0.11 | 0 | 0 | 0.5 | not resolved | vibrates |
| 1100 | F | 156 | 134 | 0.13 | 0.0536 ± 0.0014 | 4.23 ± 0.11 | 18 | 1 | 6.3 | at most 4.31e-7 ± 1.42e-7 | changes place |
| 1100 | Dy | 36 | 36 | 0.10 | 0.0224 ± 0.0014 | 1.77 ± 0.11 | 0 | 0 | 0.4 | not resolved | vibrates |
| 1100 | Au | 48 | 22 | 0.74 | 0.0696 ± 0.0033 | 5.49 ± 0.26 | 14 | 0 | 5.5 | at most 1.73e-6 ± 5.01e-7 | changes place |

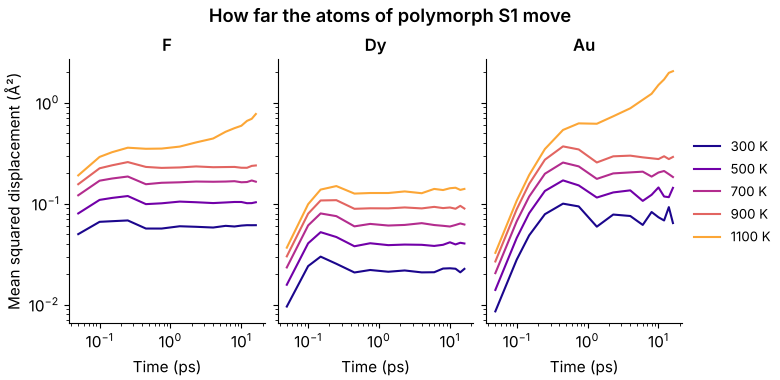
Each element's mean squared displacement against time in polymorph S1, with no defects put in. A level line is bounded motion, such as vibration or a group's turning, and one that keeps rising is hopping, diffusion or the sliding of layers or chains.

## Radial distributions

g(r) is the density of one element's atoms at a distance r from another's, over their mean density. It was gathered in the mean cell in steps of 0.05 Å, and is printed in steps of 0.1 Å from the first that isn't empty.

At 300 K:

| r (Å) | F–F | F–Dy | F–Au | Dy–Dy | Dy–Au | Au–Au |
| --- | --- | --- | --- | --- | --- | --- |
| 1.85 | 0 | 0 | 0.92 | 0 | 0 | 0 |
| 1.95 | 0 | 0 | 3.33 | 0 | 0 | 0 |
| 2.05 | 0 | 0.15 | 0.27 | 0 | 0 | 0 |
| 2.15 | 0 | 3.40 | 0.07 | 0 | 0 | 0 |
| 2.25 | 0.01 | 9.85 | 0.28 | 0 | 0 | 0 |
| 2.35 | 0.34 | 9.09 | 0.28 | 0 | 0 | 0 |
| 2.45 | 2.00 | 4.08 | 0.14 | 0 | 0 | 0.01 |
| 2.55 | 3.56 | 1.30 | 0.17 | 0 | 0 | 1.05 |
| 2.65 | 3.86 | 0.29 | 0.52 | 0 | 0 | 8.19 |
| 2.75 | 3.88 | 0.06 | 0.95 | 0 | 0 | 12.22 |
| 2.85 | 2.97 | 0.02 | 1.08 | 0 | 0 | 5.89 |
| 2.95 | 1.51 | 0 | 0.98 | 0 | 0 | 1.56 |
| 3.05 | 0.59 | 0 | 0.84 | 0 | 0 | 0.46 |
| 3.15 | 0.28 | 0.02 | 0.70 | 0 | 0 | 0.52 |
| 3.25 | 0.33 | 0.16 | 0.55 | 0 | 0 | 0.77 |
| 3.35 | 0.56 | 0.50 | 0.43 | 0 | 0 | 1.00 |
| 3.45 | 0.71 | 0.91 | 0.33 | 0.03 | 0 | 0.82 |
| 3.55 | 0.73 | 1.06 | 0.20 | 1.27 | 0 | 0.65 |
| 3.65 | 0.70 | 1.02 | 0.14 | 4.18 | 0.04 | 0.51 |
| 3.75 | 0.73 | 0.83 | 0.17 | 3.62 | 0.59 | 0.49 |
| 3.85 | 0.98 | 0.62 | 0.30 | 3.79 | 1.63 | 0.63 |
| 3.95 | 1.03 | 0.75 | 0.60 | 1.00 | 1.83 | 0.91 |
| 4.05 | 1.35 | 1.30 | 0.89 | 0.23 | 1.62 | 1.41 |
| 4.15 | 1.77 | 1.85 | 0.95 | 3.44 | 0.98 | 2.81 |
| 4.25 | 1.91 | 2.05 | 0.87 | 11.52 | 0.25 | 3.92 |
| 4.35 | 1.71 | 1.96 | 0.79 | 10.46 | 0.01 | 4.47 |
| 4.45 | 1.33 | 1.85 | 0.79 | 3.04 | 0 | 3.69 |
| 4.55 | 0.83 | 1.82 | 0.75 | 0.35 | 0 | 3.06 |
| 4.65 | 0.47 | 2.15 | 0.76 | 0.01 | 0 | 2.46 |
| 4.75 | 0.39 | 2.12 | 0.88 | 0 | 0.04 | 1.79 |
| 4.85 | 0.73 | 1.27 | 0.92 | 0 | 0.11 | 1.23 |
| 4.95 | 1.24 | 0.73 | 0.84 | 0 | 0.19 | 1.18 |
| 5.05 | 1.48 | 0.70 | 0.66 | 0.05 | 0.21 | 1.38 |
| 5.15 | 1.42 | 0.68 | 0.55 | 0.56 | 0.11 | 1.49 |
| 5.25 | 1.26 | 0.47 | 0.44 | 1.39 | 0.05 | 1.57 |
| 5.35 | 1.08 | 0.44 | 0.49 | 1.14 | 0.01 | 2.08 |
| 5.45 | 0.95 | 0.73 | 0.51 | 0.31 | 0.01 | 2.51 |
| 5.55 | 0.83 | 1.11 | 0.55 | 0.03 | 0.07 | 2.37 |
| 5.65 | 0.87 | 1.30 | 0.64 | 0.01 | 0.30 | 1.55 |
| 5.75 | 1.01 | 1.61 | 0.83 | 0.19 | 0.87 | 0.93 |
| 5.85 | 1.19 | 1.88 | 1.02 | 0.83 | 1.21 | 0.86 |
| 5.95 | 1.26 | 1.88 | 1.06 | 1.19 | 1.05 | 0.98 |
